# Polymorphs under pressure: LiCrGaCuCl6, polymorph F1

DFT here is VASP in r²SCAN+rVV10.

The nominal charges in LiCrGaCuCl6 are Li +1, Cr +3, Ga +1, Cu +1 and Cl -1.

## The polymorphs of LiCrGaCuCl6 under pressure

Pressure favours the denser polymorph, since its free energy rises at a rate equal to its volume. All are counted from F1, which has the lowest free energy at 300 K among those calculated in DFT, though it need not have the lowest static energy. To first order, one that lies ΔF above it and differs in volume by ΔV overtakes it at P = −ΔF/ΔV, where one GPa times one Å³ is 6.2415 meV. The static energy ΔE gives a second estimate, without vibrations or the orderings' entropy.

No new runs are needed for this. A static energy is that of the polymorph's lowest state, as it was relaxed for the ranking in r²SCAN+rVV10 without a U and with spins started parallel, with no spin–orbit coupling, and a volume is the mean over its states by their shares at 300 K. The free energies are those of the polymorphs' ranking, which adds the learned potential's harmonic vibrations and the orderings' entropy to DFT's energies. A relaxation settles a volume only roughly, so a ΔV within a chosen 0.5%, here 0.112 Å³/atom, is taken to leave the crossing unresolved.

| polymorph | volume (Å³/atom) | ΔV (Å³/atom) | ΔF at 300 K (meV/atom) | static ΔE (meV/atom) | crossing at 300 K (GPa) | static crossing (GPa) |
| --- | --- | --- | --- | --- | --- | --- |
| F1 | 22.391 | 0.000 | 0.00 | 0.00 | — | — |
| S12 | 22.367 | -0.024 | +0.97 | +1.84 | unresolved | unresolved |
| S7 | 22.329 | -0.062 | +1.04 | +1.10 | unresolved | unresolved |
| S5 | 22.468 | +0.077 | +2.32 | +1.47 | unresolved | unresolved |
| S21 | 22.610 | +0.219 | +2.58 | +3.25 | none | none |
| S4 | 22.456 | +0.065 | +2.63 | +1.74 | unresolved | unresolved |
| S11 | 22.346 | -0.045 | +2.77 | +1.72 | unresolved | unresolved |
| S6 | 22.431 | +0.040 | +3.50 | +2.19 | unresolved | unresolved |
| S13 | 22.541 | +0.150 | +4.33 | +3.09 | none | none |
| S668 | 22.193 | -0.198 | +12.34 | +11.33 | above 5.7 | above 5.7 |
| S443 | 22.321 | -0.070 | +13.44 | +12.30 | unresolved | unresolved |
| S981 | 23.993 | +1.602 | +25.25 | +24.56 | none | none |

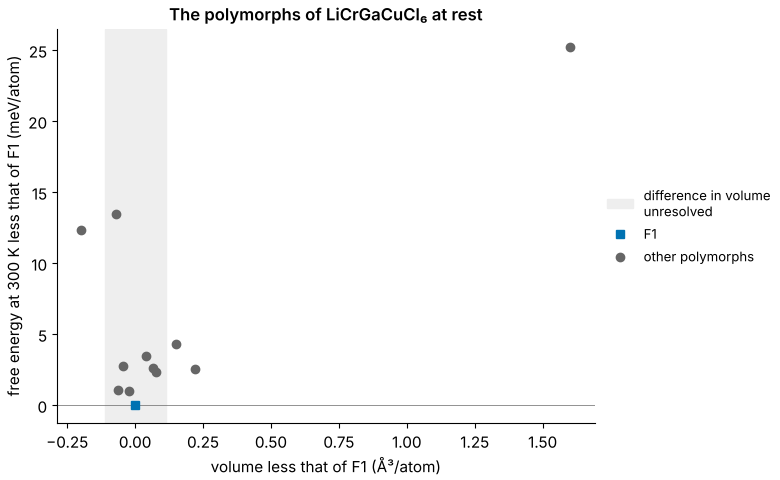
Each polymorph's free energy at 300 K against its static volume, both counted from those of F1. Pressure favours the points to the left.

First order neglects that two polymorphs may compress differently, so it holds only at a pressure that is small beside the bulk modulus. That of F1 is 28.7 GPa, and the order is followed to a fifth of it, 5.7 GPa. No polymorph that is more than 0.5% denser overtakes F1 at 300 K up to 5.7 GPa. Allowing for a volume that is up to 0.112 Å³/atom smaller than calculated, S12, S7 and S11 might overtake F1 below 5.7 GPa.

### How far to trust it

The thermal terms are the learned potential's and harmonic, which is poor for a polymorph with soft modes, and nothing here measures their error. The volumes are static ones at rest, so thermal expansion is left out. Only polymorphs that were calculated in DFT are compared, so a denser one that is high at rest would be missed, and so would decomposition into other compounds. The first-order comparison has no U, whose effect on that order wasn't calculated.
